# Growing a film: the amorphous limit and substrates: TaBi6SbF40, polymorph F1

The nominal charges in TaBi6SbF40 are Ta +5, Bi +5, Sb +5 and F -1.

Five copies of S1, of 96 atoms each, were melted in the learned potential at 3200 K, which is superheated and no melting point, and held there for 8 ps. Each liquid was relaxed as it stood, and also cooled from 2400 to 640 K at 55 K/ps and then relaxed.

To melt it, the crystal was expanded and heated in steps. The slowest element's mean square displacement in each step, as the median of the five, and then in each held liquid over its second half:
```
1200 K  0.84 Å²
1600 K  3.08 Å²
2000 K  4.29 Å²
2500 K  6.93 Å²
3200 K  11.20 Å²
in the liquids: 13.1 7.5 9.7 12.4 6.8 Å²
```

Energies in meV/atom at 0 K. Strongest Bragg peak (S1 has 0.94; above 0.5 not counted as a glass). Share of the nominal anions bonded to another one.
```
melt  quench   E - E(S1)  V/V(S1)  Bragg peak  paired anions
   1  at once     +141.1     1.16        0.13           0.23
   2  at once     +143.6     1.29        0.11           0.23
   3  at once     +119.6     1.26        0.10           0.17
   4  at once     +129.5     1.09        0.14           0.23
   5  at once     +141.6     1.11        0.12           0.28
   1  cooled       +93.1     1.22        0.16           0.20
   2  cooled       +81.7     1.20        0.13           0.20
   3  cooled       +78.0     1.22        0.15           0.20
   4  cooled       +88.4     1.26        0.12           0.20
   5  cooled      +129.0     1.16        0.15           0.28
at once: 5 glasses, lowest +119.6, mean +135.1, standard deviation 10.3
cooled: 5 glasses, lowest +78.0, mean +94.0, standard deviation 20.4
```

The samples are small and were cooled in picoseconds, so a real amorphous film would lie lower, and the limit is an upper bound. The standard deviation is between melts, and leaves out the error of the potential. Only lattices were compared, with nothing calculated of the interface or of reactions at it. Matches in large cells often arise by chance. The glasses have more bonds between anions than the crystal, so they aren't quite the same compound in another arrangement.

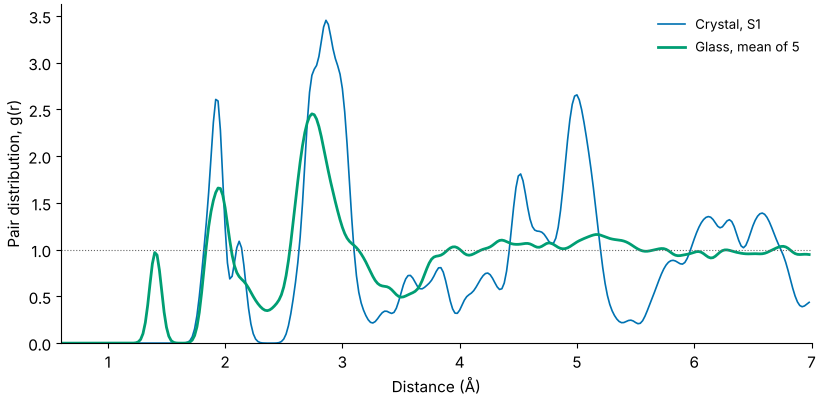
The pair distribution of all atoms in S1 and in the cooled glasses, broadened by 0.05 Å.

Each close polymorph's matches follow. Planes are indexed in the conventional cell on the first line, and a positive strain stretches the film.

```
F1: C2, a b c 9.502 14.253 9.846, angles 90.0 100.2 90.0, from DFT, at this ordering's positions with shared sites taken as one
substrate  face        film plane  cells, film:substrate  area (Å²)  film's strains (%)
MgO        (1 1 0)     (1 1 -1)                      1:8       99.2  +1.74 -2.24
InP        (1 1 0)     (1 1 -1)                      1:4       98.0  +1.15 -2.81
substrates that match: 2 of 29
```

```
F3: P1, a b c 4.911 7.591 9.495, angles 83.1 85.0 71.8, from DFT, at this ordering's positions with shared sites taken as one
substrate  face        film plane  cells, film:substrate  area (Å²)  film's strains (%)
Au         (1 1 1)     (0 0 1)                       1:5       36.4  +2.53 +0.38
ZnO        (0 0 0 1)   (0 1 1)                      2:12      108.5  -0.77 -1.64
SrTiO3     (1 1 0)     (0 1 1)                       2:5      107.4  -0.51 -2.88
KTaO3      (1 1 0)     (0 1 1)                       2:5      112.1  +1.65 -0.77
GaAs       (1 1 0)     (0 1 1)                       2:5      112.8  +1.98 -0.45
Ge         (1 1 0)     (0 1 1)                       2:5      113.0  +2.07 -0.37
substrates that match: 6 of 29
```

```
F2: C2, a b c 4.906 14.369 9.608, angles 90.0 99.6 90.0, from DFT, at this ordering's positions with shared sites taken as one
substrate  face        film plane  cells, film:substrate  area (Å²)  film's strains (%)
Au         (1 1 1)     (0 0 1)                       1:5       36.4  +2.43 +0.96
KTaO3      (1 1 0)     (0 1 0)                       2:4       89.7  -0.58 -2.94
MgAl2O4    (1 1 0)     (0 1 0)                       2:2       92.0  +0.67 -1.71
Ge         (1 1 0)     (0 1 0)                       2:4       90.4  -0.18 -2.54
GaAs       (1 1 0)     (0 1 0)                       2:4       90.3  -0.26 -2.62
KCl        (0 0 1)     (0 2 1)                       2:6      116.5  +0.66 -0.82
substrates that match: 8 of 29, the first 6 shown
```

```
S45: P1, a b c 7.394 7.399 12.578, angles 78.4 78.4 85.1, from DFT
substrate  face        film plane  cells, film:substrate  area (Å²)  film's strains (%)
MgO        (1 1 0)     (0 1 0)                       1:7       86.8  -1.86 -2.96
BaF2       (1 1 1)     (0 1 -1)                      1:7      115.2  +2.87 -2.30
Cu         (1 1 1)     (0 1 -1)                     1:21      115.3  +2.90 -2.28
substrates that match: 3 of 29
```

```
S54: P2, a b c 4.960 14.197 9.438, angles 90.0 99.5 90.0, from DFT
substrate  face        film plane  cells, film:substrate  area (Å²)  film's strains (%)
Au         (1 1 1)     (0 0 1)                      1:10       72.9  +2.18 +1.31
Pt         (1 1 1)     (0 0 1)                      1:10       66.8  -2.16 -3.00
KTaO3      (1 1 0)     (0 1 0)                       2:4       89.7  -0.91 -1.97
MgAl2O4    (1 1 0)     (0 1 0)                       2:2       92.0  +0.34 -0.73
Ge         (1 1 0)     (0 1 0)                       2:4       90.4  -0.51 -1.57
GaAs       (1 1 0)     (0 1 0)                       2:4       90.3  -0.59 -1.65
substrates that match: 6 of 29
```

```
S59: P1, a b c 4.952 9.435 14.484, angles 79.8 83.5 80.5, from DFT
substrate  face        film plane  cells, film:substrate  area (Å²)  film's strains (%)
KTaO3      (1 1 0)     (0 0 1)                       2:4       89.7  -0.84 -1.83
MgAl2O4    (1 1 0)     (0 0 1)                       2:2       92.0  +0.41 -0.59
Ge         (1 1 0)     (0 0 1)                       2:4       90.4  -0.44 -1.43
GaAs       (1 1 0)     (0 0 1)                       2:4       90.3  -0.52 -1.52
substrates that match: 4 of 29
```

```
S62: P2, a b c 4.948 14.193 9.433, angles 90.0 99.5 90.0, from DFT
substrate  face        film plane  cells, film:substrate  area (Å²)  film's strains (%)
Au         (1 1 1)     (0 0 1)                      1:10       72.9  +2.21 +1.57
Pt         (1 1 1)     (0 0 1)                      1:10       66.8  -2.14 -2.75
KTaO3      (1 1 0)     (0 1 0)                       2:4       89.7  -0.80 -1.79
MgAl2O4    (1 1 0)     (0 1 0)                       2:2       92.0  +0.46 -0.55
Ge         (1 1 0)     (0 1 0)                       2:4       90.4  -0.39 -1.39
GaAs       (1 1 0)     (0 1 0)                       2:4       90.3  -0.47 -1.47
substrates that match: 6 of 29
```

```
S67: P2, a b c 4.938 14.203 9.442, angles 90.0 99.6 90.0, from DFT
substrate  face        film plane  cells, film:substrate  area (Å²)  film's strains (%)
Au         (1 1 1)     (0 0 1)                      1:10       72.9  +2.14 +1.77
Pt         (1 1 1)     (0 0 1)                      1:10       66.8  -2.20 -2.56
KTaO3      (1 1 0)     (0 1 0)                       2:4       89.7  -0.85 -1.61
MgAl2O4    (1 1 0)     (0 1 0)                       2:2       92.0  +0.40 -0.37
Ge         (1 1 0)     (0 1 0)                       2:4       90.4  -0.45 -1.21
GaAs       (1 1 0)     (0 1 0)                       2:4       90.3  -0.53 -1.29
substrates that match: 6 of 29
```

```
S100: P1, a b c 8.536 8.984 10.833, angles 103.0 100.8 108.8, from DFT
substrate  face        film plane  cells, film:substrate  area (Å²)  film's strains (%)
LiF        (0 0 1)     (0 0 1)                       1:9       71.2  -0.59 -1.35
MgO        (0 0 1)     (0 1 0)                      1:10       87.6  -1.29 -2.24
InP        (1 1 1)     (0 1 0)                       1:6       90.0  +1.69 -2.52
substrates that match: 3 of 29
```

```
S209: P1, a b c 7.604 10.052 10.447, angles 72.3 86.9 71.8, from DFT
substrate  face        film plane  cells, film:substrate  area (Å²)  film's strains (%)
Au         (1 1 1)     (0 0 1)                      1:10       72.9  +1.17 -0.75
MgO        (1 1 1)     (1 1 0)                      1:14      106.3  +1.61 -1.85
substrates that match: 2 of 29
```

```
S104: P1, a b c 7.501 9.002 11.963, angles 71.7 74.6 88.8, from DFT
substrate  face        film plane  cells, film:substrate  area (Å²)  film's strains (%)
MgO        (1 1 0)     (1 0 0)                       1:8       99.2  -0.47 -2.54
Cu         (1 1 1)     (1 0 1)                      1:20      109.8  +2.88 +0.65
substrates that match: 2 of 29
```

Those substrates' conventional cells, in Å, as relaxed in r²SCAN+rVV10:
```
MgO      Fm-3m     4.187 4.187 4.187
InP      F-43m     5.887 5.887 5.887
Au       Fm-3m     4.103 4.103 4.103
ZnO      P6_3mc    3.231 3.231 5.201
SrTiO3   Pm-3m     3.897 3.897 3.897
KTaO3    Pm-3m     3.982 3.982 3.982
GaAs     F-43m     5.649 5.649 5.649
Ge       Fd-3m     5.654 5.654 5.654
MgAl2O4  Fd-3m     8.064 8.064 8.064
KCl      Fm-3m     6.230 6.230 6.230
BaF2     Fm-3m     6.166 6.166 6.166
Cu       Fm-3m     3.561 3.561 3.561
Pt       Fm-3m     3.929 3.929 3.929
LiF      Fm-3m     3.977 3.977 3.977
```
